# Thermoelectric transport: GdHoScSnBr11, polymorph S354

The bands are VASP's, in r²SCAN, with a Hubbard U where the polymorph has one.

The nominal charges in GdHoScSnBr11 are Gd +3, Ho +3, Sc +3, Sn +2 and Br -1.

## Thermoelectric transport in GdHoScSnBr11 (S354)

The values are those of state S354, which stands for the polymorph. The bands, and any rates of scattering, are those of the calculation of the carriers.

### From the bands alone

The Seebeck coefficient S is the mean entropy that a carrier takes with it, over its charge. It depends on how the time between collisions changes with energy, and not on its size, so with few carriers, all of one kind, the bands nearly settle it. Rigid bands are filled to each doping. Two simple models show how much it hangs on the scattering: one time for all carriers, and a rate in proportion to the density of states, as sound waves give. σ/τ is the conductivity for each second of that one time. A mean S is tr(σS)/tr σ, in which each direction counts by its conductivity, so off-diagonal terms can put it outside the three entries shown. The second model's rate can turn the sign of S, which is that model's doing and no prediction. Where heat excites about as many carriers as the doping gives, electrons and holes cancel in S, which then hangs on the gap and on the ratio of their times.

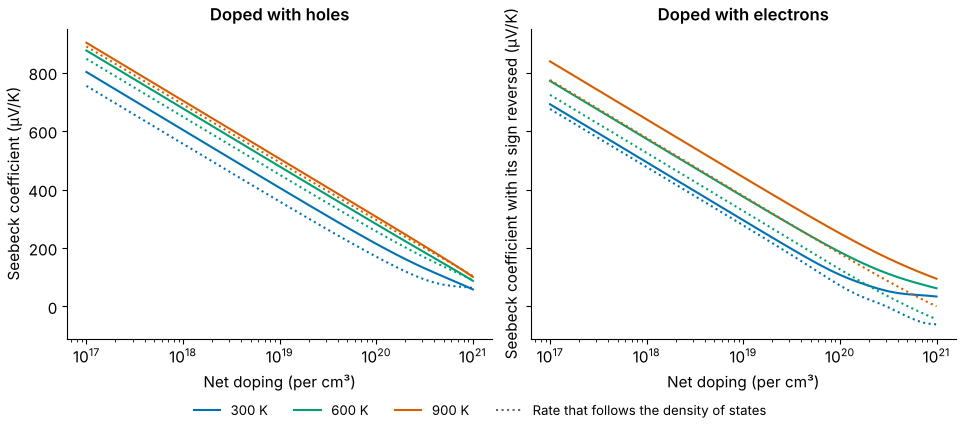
The Seebeck coefficient of GdHoScSnBr11 (S354) from its bands alone, for grains side by side. Solid lines give every carrier the same time between collisions, and dotted ones a rate of scattering in proportion to the density of states.

With holes, BoltzTraP2's sums give the following, with S in μV/K:

| T (K) | Net doping per cm³ | Fermi level into the band (eV) | S xx | S yy | S zz | Mean S | Mean S in the second model | σ/τ (S/(m s)) |
| --- | --- | --- | --- | --- | --- | --- | --- | --- |
| 300 | 10¹⁷ | −0.179 | +792 | +794 | +717 | +802 | +754 | 1.56×10¹⁵ |
| 300 | 3×10¹⁷ | −0.151 | +698 | +699 | +622 | +707 | +660 | 4.68×10¹⁵ |
| 300 | 10¹⁸ | −0.120 | +594 | +595 | +519 | +604 | +556 | 1.56×10¹⁶ |
| 300 | 3×10¹⁸ | −0.091 | +499 | +501 | +424 | +509 | +462 | 4.68×10¹⁶ |
| 300 | 10¹⁹ | −0.060 | +396 | +398 | +321 | +406 | +359 | 1.55×10¹⁷ |
| 300 | 3×10¹⁹ | −0.029 | +301 | +304 | +228 | +313 | +267 | 4.63×10¹⁷ |
| 300 | 10²⁰ | +0.008 | +199 | +205 | +130 | +214 | +170 | 1.51×10¹⁸ |
| 300 | 3×10²⁰ | +0.052 | +107 | +123 | +61 | +134 | +95 | 4.25×10¹⁸ |
| 300 | 10²¹ | +0.130 | 0 | +49 | +87 | +58 | +64 | 1.20×10¹⁹ |
| 600 | 10¹⁷ | −0.414 | +842 | +864 | +865 | +875 | +847 | 1.32×10¹⁵ |
| 600 | 3×10¹⁷ | −0.357 | +747 | +769 | +770 | +781 | +752 | 3.95×10¹⁵ |
| 600 | 10¹⁸ | −0.295 | +643 | +665 | +667 | +677 | +649 | 1.32×10¹⁶ |
| 600 | 3×10¹⁸ | −0.238 | +548 | +571 | +572 | +582 | +554 | 3.94×10¹⁶ |
| 600 | 10¹⁹ | −0.175 | +445 | +467 | +470 | +479 | +451 | 1.31×10¹⁷ |
| 600 | 3×10¹⁹ | −0.117 | +350 | +373 | +379 | +384 | +357 | 3.92×10¹⁷ |
| 600 | 10²⁰ | −0.051 | +245 | +270 | +287 | +282 | +257 | 1.29×10¹⁸ |
| 600 | 3×10²⁰ | +0.018 | +148 | +177 | +227 | +189 | +172 | 3.71×10¹⁸ |
| 600 | 10²¹ | +0.123 | +38 | +76 | +212 | +88 | +90 | 1.08×10¹⁹ |
| 900 | 10¹⁷ | −0.665 | +866 | +891 | +971 | +902 | +889 | 1.14×10¹⁵ |
| 900 | 3×10¹⁷ | −0.579 | +772 | +796 | +877 | +807 | +795 | 3.41×10¹⁵ |
| 900 | 10¹⁸ | −0.486 | +668 | +692 | +773 | +704 | +691 | 1.14×10¹⁶ |
| 900 | 3×10¹⁸ | −0.401 | +573 | +598 | +679 | +609 | +596 | 3.41×10¹⁶ |
| 900 | 10¹⁹ | −0.307 | +469 | +494 | +575 | +505 | +493 | 1.13×10¹⁷ |
| 900 | 3×10¹⁹ | −0.221 | +374 | +399 | +482 | +410 | +398 | 3.39×10¹⁷ |
| 900 | 10²⁰ | −0.123 | +270 | +295 | +384 | +306 | +296 | 1.12×10¹⁸ |
| 900 | 3×10²⁰ | −0.027 | +173 | +199 | +302 | +211 | +204 | 3.23×10¹⁸ |
| 900 | 10²¹ | +0.108 | +64 | +90 | +213 | +101 | +104 | 9.40×10¹⁸ |

With four different tenths of the k-points left out of the fit, the mean S at 300 K and 10¹⁹ holes per cm³ is +405.9, +405.8, +407.1 and +406.2.

With electrons, BoltzTraP2's sums give the following, with S in μV/K:

| T (K) | Net doping per cm³ | Fermi level into the band (eV) | S xx | S yy | S zz | Mean S | Mean S in the second model | σ/τ (S/(m s)) |
| --- | --- | --- | --- | --- | --- | --- | --- | --- |
| 300 | 10¹⁷ | −0.153 | −694 | −691 | −706 | −692 | −675 | 1.66×10¹⁵ |
| 300 | 3×10¹⁷ | −0.125 | −599 | −596 | −611 | −597 | −581 | 4.98×10¹⁵ |
| 300 | 10¹⁸ | −0.093 | −495 | −493 | −509 | −493 | −477 | 1.66×10¹⁶ |
| 300 | 3×10¹⁸ | −0.064 | −401 | −398 | −418 | −399 | −382 | 4.98×10¹⁶ |
| 300 | 10¹⁹ | −0.031 | −296 | −294 | −328 | −295 | −277 | 1.66×10¹⁷ |
| 300 | 3×10¹⁹ | +0.005 | −202 | −201 | −274 | −201 | −181 | 5.02×10¹⁷ |
| 300 | 10²⁰ | +0.062 | −104 | −109 | −256 | −108 | −72 | 1.66×10¹⁸ |
| 300 | 3×10²⁰ | +0.150 | −33 | −58 | −187 | −54 | −1 | 4.26×10¹⁸ |
| 300 | 10²¹ | +0.252 | −4 | −34 | −64 | −34 | +61 | 7.68×10¹⁸ |
| 600 | 10¹⁷ | −0.354 | −758 | −774 | −938 | −771 | −724 | 1.43×10¹⁵ |
| 600 | 3×10¹⁷ | −0.297 | −664 | −679 | −843 | −677 | −629 | 4.29×10¹⁵ |
| 600 | 10¹⁸ | −0.235 | −560 | −576 | −739 | −573 | −525 | 1.43×10¹⁶ |
| 600 | 3×10¹⁸ | −0.177 | −465 | −481 | −645 | −479 | −431 | 4.28×10¹⁶ |
| 600 | 10¹⁹ | −0.114 | −362 | −378 | −542 | −375 | −327 | 1.42×10¹⁷ |
| 600 | 3×10¹⁹ | −0.052 | −268 | −285 | −448 | −283 | −231 | 4.20×10¹⁷ |
| 600 | 10²⁰ | +0.024 | −168 | −190 | −342 | −186 | −127 | 1.32×10¹⁸ |
| 600 | 3×10²⁰ | +0.110 | −87 | −119 | −233 | −115 | −38 | 3.24×10¹⁸ |
| 600 | 10²¹ | +0.217 | −31 | −63 | −114 | −62 | +44 | 6.37×10¹⁸ |
| 900 | 10¹⁷ | −0.596 | −817 | −841 | −955 | −838 | −775 | 9.51×10¹⁴ |
| 900 | 3×10¹⁷ | −0.511 | −722 | −746 | −860 | −744 | −680 | 2.85×10¹⁵ |
| 900 | 10¹⁸ | −0.418 | −619 | −643 | −756 | −640 | −576 | 9.50×10¹⁵ |
| 900 | 3×10¹⁸ | −0.332 | −524 | −548 | −661 | −545 | −482 | 2.85×10¹⁶ |
| 900 | 10¹⁹ | −0.238 | −421 | −445 | −557 | −442 | −378 | 9.43×10¹⁶ |
| 900 | 3×10¹⁹ | −0.151 | −327 | −352 | −462 | −349 | −284 | 2.78×10¹⁷ |
| 900 | 10²⁰ | −0.052 | −227 | −253 | −356 | −250 | −181 | 8.73×10¹⁷ |
| 900 | 3×10²⁰ | +0.047 | −142 | −171 | −256 | −168 | −90 | 2.24×10¹⁸ |
| 900 | 10²¹ | +0.170 | −69 | −95 | −145 | −95 | 0 | 4.96×10¹⁸ |

With four different tenths of the k-points left out of the fit, the mean S at 300 K and 10¹⁹ electrons per cm³ is −294.5, −294.6, −294.9 and −293.5.

### Limits

The error bar on a Seebeck coefficient from the bands alone is its largest change when a tenth of the k-points is left out of the fit. That covers the sampling alone, and not the functional or the model. Along (0.96, −0.27, 0.07) and [−1 0 2] the holes' mass is over 3, so their motion that way would be by hopping, and band transport's values along it aren't to be believed. Along [−1 0 2] the electrons' mass is over 3, so their motion that way would be by hopping, and band transport's values along it aren't to be believed. Spin–orbit coupling is left out of S354, though heavy elements make up much of a band edge in the run that relaxed the cell, so that side's mass is uncertain. U − J is 5.2 eV on Gd f, as fixed by linear response in this compound. The moments were started parallel, which needn't be the lowest order, and the cell ended with 14.0 μB. That state is kept at every temperature. That parts the two spins' edges by 3 meV for holes and 227 meV for electrons. Once heat disorders the moments both spins would count alike, which can double a band's effective density of states and add up to (k/e) ln 2 to the size of its Seebeck coefficient. Spin–orbit coupling is left out, though it's strong in the open f shell of Gd. So the moments are of spin alone, and wherever f states carry the current these values may be off by far more than their error bars. Any open shell's filling is the one in which the run settled, and wasn't compared with others. The 4f electrons are held in the core, so their levels and moments, which may trap or scatter carriers, are left out. No power factor is given. Moments that heat has disordered would scatter the carriers and change their bands, which this calculation leaves out. The bands are taken as rigid, and as they are at 0 K. Whether the crystal can be doped so far, or survives these temperatures, isn't decided here.
